# Phonon polaritons: Cr2SnCl10, polymorph S2

The nominal charges in Cr2SnCl10 are Cr +3, Sn +4 and Cl -1.

The modes are from r²SCAN+rVV10 with a Hubbard U of 3.54 eV on Cr, and the response to a field from HSE06, in our DFT code. The log of the vibrations tells of the spins and the U.

Light and a polar vibration of the same frequency mix into a phonon polariton. Its wave vector is k = 2πν√ε(ν), where ε(ν) is ε∞ plus each mode's S/(ν₀² − ν²). The strengths S follow from the Born charges and the modes, and are printed in the log of the infrared spectrum.

With ε∞ of 2.689, 3.116 and 3.102 along x, y and z, and without damping, these give the following. A dash marks a negative permittivity, at which no wave travels. Only the diagonal is used, which is approximate in a crystal of this low symmetry.

| cm⁻¹ | ε xx | ε yy | ε zz | k/2π along x, y, z's fields (cm⁻¹) |
| --- | --- | --- | --- | --- |
| 5.4 | 3.29 | 4.36 | 4.26 | 10 11 11 |
| 10.4 | 3.30 | 4.37 | 4.26 | 19 22 21 |
| 15.4 | 3.27 | 4.41 | 4.26 | 28 32 32 |
| 20.4 | 3.30 | 4.20 | 4.28 | 37 42 42 |
| 25.4 | 3.29 | 4.34 | 4.27 | 46 53 53 |
| 30.4 | 3.32 | 4.43 | 4.30 | 55 64 63 |
| 35.4 | 3.28 | 4.36 | 4.28 | 64 74 73 |
| 40.4 | 3.32 | 4.41 | 4.35 | 74 85 84 |
| 45.4 | 3.34 | 4.47 | 4.15 | 83 96 92 |
| 50.4 | 3.42 | 4.36 | 4.28 | 93 105 104 |
| 55.4 | 3.18 | 4.41 | 4.32 | 99 116 115 |
| 60.4 | 3.32 | 4.44 | 4.35 | 110 127 126 |
| 65.4 | 3.37 | 4.48 | 4.38 | 120 138 137 |
| 70.4 | 3.41 | 4.53 | 4.43 | 130 150 148 |
| 75.4 | 3.43 | 4.58 | 4.45 | 140 161 159 |
| 80.4 | 3.50 | 4.65 | 4.51 | 150 173 171 |
| 85.4 | 3.57 | 4.73 | 4.61 | 161 186 183 |
| 90.4 | 3.67 | 4.86 | 4.77 | 173 199 197 |
| 95.4 | 3.65 | 5.07 | 4.74 | 182 215 208 |
| 100.4 | 3.93 | 5.13 | 3.87 | 199 227 198 |
| 105.4 | 4.26 | 6.06 | 5.06 | 218 259 237 |
| 110.4 | 5.04 | 11.03 | 6.22 | 248 367 275 |
| 115.4 | -1.41 | 7.98 | -12.91 | – 326 – |
| 120.4 | 19.93 | 2.91 | 5.88 | 538 206 292 |
| 125.4 | -0.44 | 3.07 | 2.71 | – 220 206 |
| 130.4 | 1.09 | 3.47 | 3.41 | 136 243 241 |
| 135.4 | 1.07 | 3.70 | 3.44 | 140 260 251 |
| 140.4 | 2.25 | 3.84 | 3.82 | 210 275 275 |
| 145.4 | 2.30 | 3.95 | 3.94 | 221 289 289 |
| 150.4 | 2.47 | 3.39 | 4.03 | 236 277 302 |
| 155.4 | 2.57 | 4.12 | 4.12 | 249 316 316 |
| 160.4 | 2.65 | 4.23 | 4.24 | 261 330 330 |
| 165.4 | 2.71 | 4.43 | 4.58 | 272 348 354 |
| 170.4 | 2.74 | 3.61 | 3.78 | 282 324 331 |
| 175.4 | 2.78 | 4.16 | 4.11 | 293 358 356 |
| 180.4 | 2.82 | 4.27 | 4.22 | 303 373 371 |
| 185.4 | 2.85 | 4.35 | 4.29 | 313 387 384 |
| 190.4 | 2.87 | 4.42 | 4.36 | 323 400 398 |
| 195.4 | 2.83 | 4.46 | 4.41 | 329 413 411 |
| 200.4 | 2.92 | 4.56 | 4.49 | 342 428 425 |
| 205.4 | 2.94 | 4.63 | 4.56 | 352 442 439 |
| 210.4 | 2.96 | 4.71 | 4.63 | 362 457 453 |
| 215.4 | 2.98 | 4.80 | 4.72 | 372 472 468 |
| 220.4 | 3.01 | 4.91 | 4.82 | 382 488 484 |
| 225.4 | 3.03 | 5.03 | 4.93 | 392 505 501 |
| 230.4 | 3.05 | 5.18 | 5.07 | 403 524 519 |
| 235.4 | 3.08 | 5.37 | 5.25 | 413 546 539 |
| 240.4 | 3.10 | 5.67 | 5.43 | 423 573 560 |
| 245.4 | 3.15 | 6.08 | 5.87 | 435 605 594 |
| 250.4 | 3.23 | 7.62 | 6.87 | 450 691 656 |
| 255.4 | 3.27 | -31.83 | 9.47 | 462 – 786 |
| 260.4 | 0.48 | 3.53 | -33.72 | 181 489 – |
| 265.4 | 3.13 | 4.70 | 4.57 | 469 575 567 |
| 270.4 | 3.18 | 5.15 | 5.12 | 482 614 612 |
| 275.4 | 3.23 | 5.59 | 5.54 | 495 651 648 |
| 280.4 | 3.28 | 6.01 | 5.95 | 508 687 684 |
| 285.4 | 3.33 | 6.51 | 6.42 | 521 728 723 |
| 290.4 | 3.40 | 7.04 | 7.02 | 536 771 770 |
| 295.4 | 3.46 | 7.81 | 7.73 | 550 826 821 |
| 300.4 | 3.58 | 8.90 | 8.89 | 568 896 895 |
| 305.4 | 3.97 | 10.60 | 12.49 | 608 994 1079 |
| 310.4 | 3.91 | 13.70 | 13.19 | 614 1149 1127 |
| 315.4 | 4.48 | 21.30 | 21.12 | 668 1456 1449 |
| 320.4 | 9.07 | 70.90 | 90.24 | 965 2698 3044 |
| 325.4 | 6.09 | -34.30 | 43.73 | 803 – 2152 |
| 330.4 | 2.50 | -11.10 | -10.76 | 523 – – |
| 335.4 | 2.95 | -5.03 | -5.22 | 576 – – |
| 340.4 | 3.21 | -1.37 | -2.74 | 610 – – |
| 345.4 | 3.43 | -1.80 | -1.30 | 639 – – |
| 350.4 | 3.65 | -0.67 | -0.32 | 669 – – |
| 355.4 | 3.98 | 0.18 | 0.47 | 709 150 244 |
| 360.4 | 3.84 | 0.71 | -0.91 | 707 304 – |
| 365.4 | 4.51 | 1.34 | 2.21 | 776 424 543 |
| 370.4 | 5.06 | -0.43 | 1.71 | 834 – 485 |
| 375.4 | 6.22 | 2.58 | 2.50 | 936 602 594 |
| 380.4 | 9.22 | 4.97 | 3.82 | 1155 848 743 |
| 385.4 | 43.22 | -4.14 | 10.24 | 2534 – 1233 |
| 390.4 | -7.27 | -51.88 | -5.08 | – – – |
| 395.4 | -1.53 | 0.28 | -1.04 | – 211 – |
| 400.4 | 0.47 | 0.06 | 0.17 | 275 94 165 |
| 405.4 | -70.66 | 0.68 | -2.36 | – 334 – |
| 410.4 | 0.28 | 1.01 | 0.98 | 216 413 406 |
| 415.4 | 0.92 | 1.24 | 1.23 | 398 463 460 |
| 420.4 | 1.24 | 1.41 | 1.41 | 468 500 498 |
| 425.4 | 1.45 | 1.55 | 1.55 | 513 530 529 |
| 430.4 | 1.61 | 1.66 | 1.66 | 546 555 555 |
| 435.4 | 1.73 | 1.76 | 1.76 | 572 578 578 |
| 440.4 | 1.82 | 1.84 | 1.85 | 594 598 599 |
| 445.4 | 1.90 | 1.92 | 1.92 | 614 617 617 |
| 450.4 | 1.96 | 1.98 | 1.99 | 631 634 635 |
| 455.4 | 2.02 | 2.04 | 2.05 | 647 651 651 |
| 460.4 | 2.07 | 2.09 | 2.10 | 662 666 667 |
| 465.4 | 2.11 | 2.14 | 2.15 | 676 681 682 |
| 470.4 | 2.15 | 2.19 | 2.19 | 689 695 696 |
| 475.4 | 2.18 | 2.23 | 2.23 | 702 709 710 |
| 480.4 | 2.21 | 2.26 | 2.27 | 714 723 723 |
| 485.4 | 2.23 | 2.30 | 2.30 | 725 736 736 |
| 490.4 | 2.26 | 2.33 | 2.33 | 737 748 749 |
| 495.4 | 2.28 | 2.36 | 2.36 | 748 761 761 |
| 500.4 | 2.30 | 2.39 | 2.39 | 758 773 774 |
| 505.4 | 2.31 | 2.41 | 2.42 | 769 785 785 |
| 510.4 | 2.33 | 2.44 | 2.44 | 779 797 797 |

Where some of the whole tensor's principal values are negative and others positive the crystal is hyperbolic, and guides light on cones. These are the ranges over which the number of negative values stays the same, leaving out those narrower than 3 cm⁻¹:

| From (cm⁻¹) | To (cm⁻¹) | Signs |
| --- | --- | --- |
| 121 | 124 | one principal value negative |
| 326 | 336 | two negative |
| 337 | 341 | two negative |
| 341 | 354 | two negative |
| 405 | 409 | one principal value negative |

A flat face binds a surface polariton near where ε rises through −1, and a small sphere resonates where it rises through −2. Taking each axis as if it were isotropic, and leaving out crossings that lie within 1 cm⁻¹ of a mode with strength along that axis:

| Axis | ε = −1 (cm⁻¹) | ε = −2 (cm⁻¹) |
| --- | --- | --- |
| x | 124, 396, 407 | 123, 395, 407 |
| y | 113, 117, 257, 349, 386, 394, 398 | 113, 117, 256, 345, 386, 393 |
| z | 116, 257, 347, 395 | 116, 343, 394 |

With a break of under 0.5 cm⁻¹ taken as none, the widest band in which ε is under −1 is 386.3–396.4 cm⁻¹ along x, 322.2–348.7 cm⁻¹ along y and 321.6–346.8 cm⁻¹ along z. Such a band can end within 1 cm⁻¹ of a mode, and so at a crossing that the table leaves out.

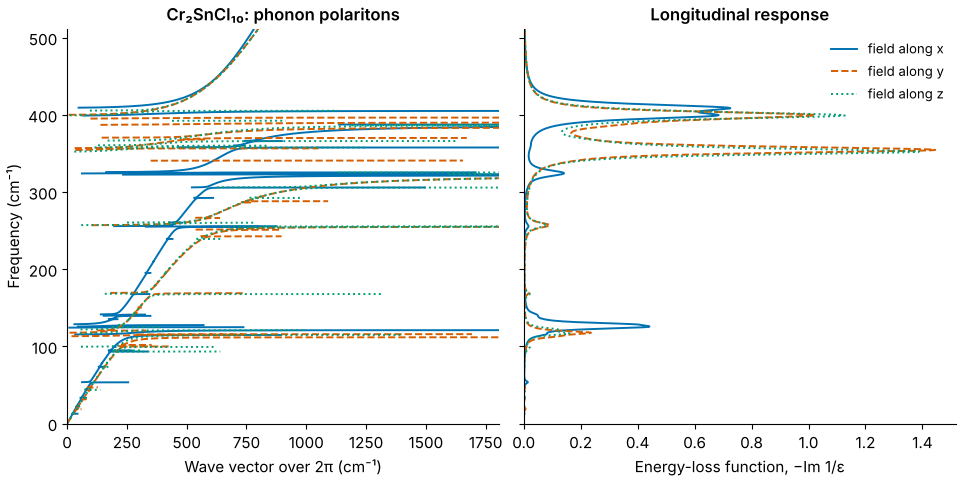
Left: the dispersion of light in polymorph S2 of Cr2SnCl10, without damping, for a field along each Cartesian axis. No wave travels where a curve is missing. Right: the energy-loss function with the assumed widths, which peaks at the longitudinal frequencies.

The widest ranges over which it is hyperbolic without a break, on a grid with steps of 0.09 cm⁻¹, are 322–354, 384–390 and 405–409 cm⁻¹.
